# Optical properties: PoPtO3, polymorph S1 (part 1 of 2)

The nominal charges in PoPtO3 are Po +2, Pt +4 and O -2.

It is one ordered structure, in space group Pnma.

### Set-up

The cell has 20 atoms, and these vectors in Å, which fix the axes x, y and z and all fractional coordinates: a₁ = (4.5878, 0.0000, 0.0015); a₂ = (0.0000, 6.3352, 0.0000); a₃ = (-0.0028, 0.0000, 9.8902). The ground state is that of r²SCAN+rVV10 in VASP, at 600 eV on a 5×4×3 mesh, with 216 valence electrons.

```
       N       E                     dE             d eps       ncg     rms          rms(c)
DAV:   1    -0.525952530984E+03   -0.52595E+03   -0.60740E+00  9824   0.182E+01    0.155E+01
DAV:   2    -0.525771328252E+03    0.18120E+00   -0.79504E-01 10196   0.692E+00    0.545E+00
DAV:   3    -0.525781343558E+03   -0.10015E-01   -0.13175E-01 10848   0.265E+00    0.248E+00
DAV:   4    -0.525782233427E+03   -0.88987E-03   -0.11325E-02 10760   0.101E+00    0.339E-01
DAV:   5    -0.525782455212E+03   -0.22179E-03   -0.16044E-03 10984   0.257E-01    0.189E-01
DAV:   6    -0.525782469434E+03   -0.14222E-04   -0.25170E-04  9328   0.142E-01    0.650E-02
DAV:   7    -0.525782479125E+03   -0.96909E-05   -0.60185E-05  7792   0.742E-02    0.448E-02
DAV:   8    -0.525782474526E+03    0.45988E-05   -0.80837E-06  4352   0.279E-02
   1 F= -.52578247E+03 E0= -.52578247E+03  d E =-.744193-111
```

Its density was then held while many empty bands were found on other meshes. ε₂ is the sum of the squared dipoles of all the vertical transitions at each energy, broadened by Gaussians of 0.1 eV, since tetrahedra need too much memory in so large a cell. This treats electrons and holes as independent, so it has no excitons, no local fields and no transitions that need a phonon. These are the optical run's main settings.

```
ENCUT = 600
NBANDS = 203
ISMEAR = 0
SIGMA = 0.1
METAGGA = R2SCAN
LUSE_VDW = True
BPARAM = 11.95
CPARAM = 0.0093
ICHARG = 11
LOPTICS = True
OMEGAMAX = 120
NEDOS = 12001
CSHIFT = 1e-06
```

### Convergence

Both meshes are moved off Γ by half a step, along each axis that has more than one point. A point that lies right on a light band's edge gives that edge too much weight, and here the edge is at Γ.

On the 7×5×3 mesh VASP's real part begins with the static tensor:

```
  frequency dependent      REAL DIELECTRIC FUNCTION (independent particle, no local field effects) density-density
     E(ev)        X           Y           Z
    0.000000    7.718284   10.201734    9.611955
```

On the 9×7×4 mesh VASP's real part begins with the static tensor:

```
  frequency dependent      REAL DIELECTRIC FUNCTION (independent particle, no local field effects) density-density
     E(ev)        X           Y           Z
    0.000000    7.719049   10.221964    9.646693
```

| Mesh | Distinct points | Bands | Complete to (eV) | Least direct gap (eV) | ε₁(0) along x | Along y | Along z | Mean |
| --- | --- | --- | --- | --- | --- | --- | --- | --- |
| 7×5×3 | 33 | 208 | 25.16 | 1.701 | 7.716 | 10.197 | 9.607 | 9.174 |
| 9×7×4 | 72 | 208 | 24.94 | 1.570 | 7.716 | 10.219 | 9.641 | 9.192 |

A run is complete up to its top band's lowest level, measured from the valence top. VASP rounds the number of bands up to suit its processors, so two meshes can have unlike numbers. The finer mesh is the one used from here on. As a check, the static limit was also summed directly from the dipoles at the mesh's points, as ε = 1 + (8π e²/V) Σ w r²/ΔE, where r² is the squared dipole as a mean over x, y and z, with e² = 14.400 eV Å, V = 287.46 Å³ and w each point's weight with its spins. That gives 9.193, against 9.196 from VASP. Up to 22 eV, where both runs are complete, this sum is 8.998 on the coarser mesh and 9.016 on the finer. The table shows how this sum and the oscillator strengths build up with the transitions' energy.

| Up to (eV) | ε₁(0) so far | Electrons' worth of strength |
| --- | --- | --- |
| 2 | 1.288 | 0.20 |
| 3 | 3.188 | 2.76 |
| 4 | 4.624 | 6.37 |
| 5 | 5.747 | 11.09 |
| 6 | 6.682 | 17.00 |
| 7 | 7.272 | 22.12 |
| 8 | 7.632 | 26.33 |
| 9 | 7.904 | 30.38 |
| 10 | 8.082 | 33.73 |
| 12 | 8.348 | 40.40 |
| 14 | 8.543 | 47.24 |
| 16 | 8.703 | 54.74 |
| 18 | 8.853 | 63.78 |
| 20 | 8.951 | 71.11 |
| 22 | 9.016 | 76.99 |
| 24 | 9.060 | 81.84 |
| 26 | 9.096 | 86.48 |
| 28 | 9.113 | 89.17 |
| 30 | 9.123 | 90.85 |
| all | 9.193 | 123.87 |

A complete set of bands would give about the cell's 216 electrons, so 92 are missing, all in transitions above 24.94 eV. One electron's strength at the energy ΔE adds (4π e² ħ²/mV)/ΔE² = 4.80 eV²/ΔE² to the static permittivity. So the permittivity here is too low, by at most 92 × 4.80/24.94² = 0.71, and by less as far as those transitions lie higher.

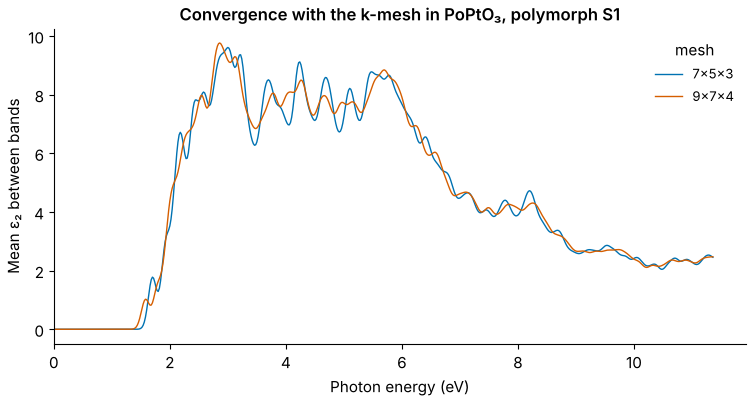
The mean ε₂ of transitions between bands on each k-mesh, as calculated, with no shift and no further smoothing.

### The gap

The band edges were sought on the finer mesh and in a further run at the held density, at Γ and at the band edges' own points. These are VASP's levels in eV round the gap, where the edges and the least direct gap lie.

```
 k-point     2 :       0.0000    0.0000    0.0000
  band No.  band energies     occupation
    107       4.7895      2.00000
    108       5.1628      2.00000
    109       6.5380      0.00000
    110       6.6421      0.00000
 k-point     3 :       0.2500    0.0000   -0.5000
  band No.  band energies     occupation
    107       4.6031      2.00000
    108       4.6042      2.00000
    109       6.4744      0.00000
    110       6.4749      0.00000
```

So r²SCAN+rVV10 has the valence top at Γ and the conduction bottom at (0.25, 0, -0.5), and its gap is 6.4744 − 5.1628 = 1.312 eV. The least direct gap is 1.375 eV, at Γ.

A semilocal functional tends to make gaps too narrow, so the levels were calculated again in the hybrid HSE06. A gap needs fewer k-points than a spectrum does. It was run at 500 eV on a 4×3×2 mesh, with the band edges' own points added at no weight where the mesh lacks them. r²SCAN was run first with the same settings and no rVV10, to give the starting orbitals and a gap to compare with.

```
 k-point     1 :       0.0000    0.0000    0.0000
  band No.  band energies     occupation
    107       4.8080      2.00000
    108       5.1780      2.00000
    109       6.5749      0.00000
    110       6.6813      0.00000
 k-point     8 :       0.2500    0.0000    0.5000
  band No.  band energies     occupation
    107       4.6235      2.00000
    108       4.6246      2.00000
    109       6.5123      0.00000
    110       6.5128      0.00000
```

Its gap is 6.5123 − 5.1780 = 1.334 eV, and its least direct gap among these few points 1.397 eV. The hybrid then took these settings and cycles.

```
ENCUT = 500
NBANDS = 124
GGA = PE
LHFCALC = True
HFSCREEN = 0.20787
PRECFOCK = Fast
```

```
       N       E                     dE             d eps       ncg     rms          rms(c)
DAV:   1    -0.135703010066E+03   -0.13570E+03   -0.26997E+00  3816   0.937E+00    0.497E+00
DAV:   2    -0.135767210497E+03   -0.64200E-01   -0.33275E-01  5568   0.370E+00    0.354E+00
DAV:   3    -0.135764137096E+03    0.30734E-02   -0.12023E-02  4144   0.690E-01    0.287E+00
DAV:   4    -0.135760756746E+03    0.33803E-02   -0.16066E-03  2340   0.371E-01    0.215E+00
DAV:   5    -0.135758951460E+03    0.18053E-02   -0.15910E-03  2248   0.322E-01    0.163E+00
DAV:   6    -0.135758076969E+03    0.87449E-03   -0.11020E-03  1848   0.339E-01    0.122E+00
DAV:   7    -0.135757669699E+03    0.40727E-03   -0.99858E-04  1728   0.290E-01    0.914E-01
DAV:   8    -0.135757495649E+03    0.17405E-03   -0.75032E-04  1528   0.312E-01
   1 F= -.13575750E+03 E0= -.13575750E+03  d E =-.464201E-65
```

These are its levels at every point that was run.

```
 k-point     1 :       0.0000    0.0000    0.0000
  band No.  band energies     occupation
    107       4.0370      2.00000
    108       4.6934      2.00000
    109       6.6759      0.00000
    110       6.8697      0.00000
 k-point     2 :       0.2500    0.0000    0.0000
  band No.  band energies     occupation
    107       3.9353      2.00000
    108       4.0270      2.00000
    109       6.8602      0.00000
    110       6.9334      0.00000
 k-point     3 :       0.5000    0.0000    0.0000
  band No.  band energies     occupation
    107       3.9029      2.00000
    108       3.9033      2.00000
    109       7.0235      0.00000
    110       7.0244      0.00000
 k-point     4 :       0.0000    0.3333    0.0000
  band No.  band energies     occupation
    107       3.8501      2.00000
    108       4.0414      2.00000
    109       7.1913      0.00000
    110       7.8203      0.00000
 k-point     5 :       0.2500    0.3333    0.0000
  band No.  band energies     occupation
    107       3.9302      2.00000
    108       4.0572      2.00000
    109       7.1636      0.00000
    110       7.5053      0.00000
 k-point     6 :       0.5000    0.3333    0.0000
  band No.  band energies     occupation
    107       3.9759      2.00000
    108       3.9763      2.00000
    109       7.2794      0.00000
    110       7.2797      0.00000
 k-point     7 :       0.0000    0.0000    0.5000
  band No.  band energies     occupation
    107       3.9926      2.00000
    108       3.9930      2.00000
    109       6.8103      0.00000
    110       6.8107      0.00000
 k-point     8 :       0.2500    0.0000    0.5000
  band No.  band energies     occupation
    107       3.9254      2.00000
    108       3.9261      2.00000
    109       6.6576      0.00000
    110       6.6582      0.00000
 k-point     9 :       0.5000    0.0000    0.5000
  band No.  band energies     occupation
    107       3.9788      2.00000
    108       3.9799      2.00000
    109       7.2318      0.00000
    110       7.2326      0.00000
 k-point    10 :       0.0000    0.3333    0.5000
  band No.  band energies     occupation
    107       3.7974      2.00000
    108       3.7979      2.00000
    109       7.2991      0.00000
    110       7.3000      0.00000
 k-point    11 :       0.2500    0.3333    0.5000
  band No.  band energies     occupation
    107       3.9219      2.00000
    108       3.9224      2.00000
    109       7.3531      0.00000
    110       7.3538      0.00000
 k-point    12 :       0.5000    0.3333    0.5000
  band No.  band energies     occupation
    107       3.9011      2.00000
    108       3.9014      2.00000
    109       7.2582      0.00000
    110       7.2587      0.00000
```

The valence top lies at Γ and the conduction bottom at (0.25, 0, 0.5), so the gap is 6.6576 − 4.6934 = 1.964 eV. Among these points the least direct gap is 1.982 eV, at Γ. At the same settings the hybrid thus changes the gap by +0.630 eV. Those settings, with no rVV10, a lower cutoff and fewer points, take the gap from r²SCAN+rVV10's 1.312 to 1.334 eV, which no error bar here covers. Against the gap of the spectrum's own bands, HSE06's lies 1.9642 − 1.3116 = 0.6526 eV higher. Moving all their empty levels up by that puts their least direct gap at 1.375 + 0.653 = 2.03 eV.

For an error bar both were run again on a 3×2×1 mesh. First r²SCAN, then HSE06:

```
 k-point     1 :       0.0000    0.0000    0.0000
  band No.  band energies     occupation
    107       4.8205      2.00000
    108       5.1870      2.00000
    109       6.5759      0.00000
    110       6.6795      0.00000
 k-point     5 :       0.2500    0.0000   -0.5000
  band No.  band energies     occupation
    107       4.6388      2.00000
    108       4.6399      2.00000
    109       6.5146      0.00000
    110       6.5151      0.00000
```

```
 k-point     1 :       0.0000    0.0000    0.0000
  band No.  band energies     occupation
    107       4.0371      2.00000
    108       4.6859      2.00000
    109       6.6917      0.00000
    110       6.8722      0.00000
 k-point     5 :       0.2500    0.0000   -0.5000
  band No.  band energies     occupation
    107       3.9289      2.00000
    108       3.9295      2.00000
    109       6.6556      0.00000
    110       6.6562      0.00000
```

Here the gaps are 6.5146 − 5.1870 = 1.328 eV and 6.6556 − 4.6859 = 1.970 eV, so the hybrid's change is +0.642 eV. HSE06's gaps on the two meshes differ by |1.9642 − 1.9697| = 0.0055 eV.

Heavy atoms' orbitals make up part of the band edges, so r²SCAN was also run with spinors and spin–orbit coupling, self-consistently on a 3×2×2 mesh with the band edges' own points added. These are the edges without the coupling, and then with it, where each level holds one electron.

```
 k-point     1 :       0.0000    0.0000    0.0000
  band No.  band energies     occupation
    107       4.8151      2.00000
    108       5.1826      2.00000
    109       6.5751      0.00000
    110       6.6814      0.00000
 k-point     9 :       0.2500    0.0000   -0.5000
  band No.  band energies     occupation
    107       4.6326      2.00000
    108       4.6337      2.00000
    109       6.5132      0.00000
    110       6.5138      0.00000
```

```
 k-point     1 :       0.0000    0.0000    0.0000
  band No.  band energies     occupation
    213       4.8481      1.00000
    214       4.8481      1.00000
    215       5.2292      1.00000
    216       5.2292      1.00000
    217       5.9603      0.00000
    218       5.9603      0.00000
    219       6.1093      0.00000
    220       6.1093      0.00000
```

The gap goes from 6.5132 − 5.1826 = 1.331 eV to 5.9603 − 5.2292 = 0.731 eV, a change of -0.600 eV. Added to HSE06's gap, that gives 1.36 eV. The spectrum below leaves the coupling out.

### Which transitions are allowed

A transition's oscillator strength along an axis is f = ΔE |r|² / (ħ²/2m), with r the dipole between its two states, read from VASP's file WAVEDER. It is added up over degenerate levels, for one spin. ħ²/2m is 3.810 eV Å². Here and below, physical constants are CODATA's. V1 is the highest filled band and C1 the lowest empty one. Here a transition counts as allowed if f reaches 0.05 along some axis, as forbidden if it stays under 0.001, and as weak in between. These are the lowest at the points of the further run, among those from at most the 11 highest filled bands to at most the 7 lowest empty ones, with r²SCAN+rVV10's own energies.

At (0.056, 0.071, 0.125):

| ΔE (eV) | From | To | r² along x, y, z (Å²) | f along x | f along y | f along z | Kind |
| --- | --- | --- | --- | --- | --- | --- | --- |
| 1.570 | V1 (Pt d 43%, O p 29% and Pt s 11%) | C1 (Po p 48%, O p 21% and Pt d 11%) | 0.2194, 0.2416, 3.7884 | 0.0904 | 0.0996 | 1.5613 | allowed |
| 1.787 | V1 (Pt d 43%, O p 29% and Pt s 11%) | C2 (Po p 40%, Pt d 31% and O p 12%) | 0.0504, 0.6432, 1.0675 | 0.0237 | 0.3017 | 0.5008 | allowed |
| 1.812 | V2 (Pt d 56% and O p 40%) | C1 (Po p 48%, O p 21% and Pt d 11%) | 0.0007, 0.0024, 0.0028 | 0.0003 | 0.0011 | 0.0014 | weak |
| 1.854 | V1 (Pt d 43%, O p 29% and Pt s 11%) | C3 (Po p 37%, Pt d 32% and O p 13%) | 0.0743, 0.0119, 0.2959 | 0.0361 | 0.0058 | 0.1440 | allowed |
| 1.955 | V3 (Pt d 60% and Pt s 32%) | C1 (Po p 48%, O p 21% and Pt d 11%) | 0.0668, 0.0034, 0.0086 | 0.0343 | 0.0018 | 0.0044 | weak |
| 1.998 | V4 (Pt d 55%, O p 22% and Pt s 17%) | C1 (Po p 48%, O p 21% and Pt d 11%) | 0.2295, 0.1762, 0.0002 | 0.1204 | 0.0924 | 0.0001 | allowed |
| 2.029 | V2 (Pt d 56% and O p 40%) | C2 (Po p 40%, Pt d 31% and O p 12%) | 0.0266, 0.0020, 0.0029 | 0.0142 | 0.0011 | 0.0015 | weak |
| 2.048 | V5 (Pt d 62% and Pt s 29%) | C1 (Po p 48%, O p 21% and Pt d 11%) | 0.0043, 1.6187, 0.0518 | 0.0023 | 0.8703 | 0.0278 | allowed |
| 2.051 | V1 (Pt d 43%, O p 29% and Pt s 11%) | C4 (Po p 55% and O p 23%) | 0.1091, 0.0234, 0.2724 | 0.0587 | 0.0126 | 0.1466 | allowed |
| 2.096 | V2 (Pt d 56% and O p 40%) | C3 (Po p 37%, Pt d 32% and O p 13%) | 0.0123, 0.0077, 0.0053 | 0.0068 | 0.0043 | 0.0029 | weak |
| 2.141 | V6 (Pt d 68% and O p 31%) | C1 (Po p 48%, O p 21% and Pt d 11%) | 0.0005, 0.2704, 0.0000 | 0.0003 | 0.1520 | 0.0000 | allowed |
| 2.169 | V7 (Pt d 54% and O p 42%) | C1 (Po p 48%, O p 21% and Pt d 11%) | 0.1375, 0.0040, 0.0094 | 0.0783 | 0.0023 | 0.0054 | allowed |

At Γ:

| ΔE (eV) | From | To | r² along x, y, z (Å²) | f along x | f along y | f along z | Kind |
| --- | --- | --- | --- | --- | --- | --- | --- |
| 1.375 | V1 (Pt d 43%, O p 30% and Pt s 11%) | C1 (Po p 38%, O p 36% and Po s 17%) | 0.0000, 0.0000, 11.2817 | 0.0000 | 0.0000 | 4.0721 | allowed |
| 1.479 | V1 (Pt d 43%, O p 30% and Pt s 11%) | C2 (Po p 64%, Pt d 16% and O s 11%) | 0.0000, 0.0000, 0.0000 | 0.0000 | 0.0000 | 0.0000 | forbidden |
| 1.653 | V1 (Pt d 43%, O p 30% and Pt s 11%) | C3 (Pt d 53%, Po p 29% and O s 11%) | 0.0000, 0.0000, 0.0000 | 0.0000 | 0.0000 | 0.0000 | forbidden |
| 1.748 | V2 (Pt d 56% and O p 39%) | C1 (Po p 38%, O p 36% and Po s 17%) | 0.0000, 0.0000, 0.0000 | 0.0000 | 0.0000 | 0.0000 | forbidden |
| 1.853 | V2 (Pt d 56% and O p 39%) | C2 (Po p 64%, Pt d 16% and O s 11%) | 0.0000, 0.0000, 0.0000 | 0.0000 | 0.0000 | 0.0000 | forbidden |
| 1.882 | V1 (Pt d 43%, O p 30% and Pt s 11%) | C4 (Po p 62% and O p 23%) | 0.2153, 0.0000, 0.0000 | 0.1064 | 0.0000 | 0.0000 | allowed |
| 1.896 | V3 (Pt d 55%, O p 24% and Pt s 15%) | C1 (Po p 38%, O p 36% and Po s 17%) | 0.8844, 0.0000, 0.0000 | 0.4400 | 0.0000 | 0.0000 | allowed |
| 1.899 | V4 (Pt d 61% and Pt s 34%) | C1 (Po p 38%, O p 36% and Po s 17%) | 0.0000, 0.0001, 0.0000 | 0.0000 | 0.0000 | 0.0000 | forbidden |
| 1.965 | V5 (Pt d 66% and Pt s 30%) | C1 (Po p 38%, O p 36% and Po s 17%) | 0.0000, 5.5098, 0.0000 | 0.0000 | 2.8420 | 0.0000 | allowed |
| 2.000 | V3 (Pt d 55%, O p 24% and Pt s 15%) | C2 (Po p 64%, Pt d 16% and O s 11%) | 0.0000, 0.0000, 0.0000 | 0.0000 | 0.0000 | 0.0000 | forbidden |
| 2.003 | V4 (Pt d 61% and Pt s 34%) | C2 (Po p 64%, Pt d 16% and O s 11%) | 0.0000, 0.0000, 0.0000 | 0.0000 | 0.0000 | 0.0000 | forbidden |
| 2.026 | V2 (Pt d 56% and O p 39%) | C3 (Pt d 53%, Po p 29% and O s 11%) | 0.0000, 0.0000, 0.0000 | 0.0000 | 0.0000 | 0.0000 | forbidden |

At (0.25, 0, -0.5):

| ΔE (eV) | From | To | r² along x, y, z (Å²) | f along x | f along y | f along z | Kind |
| --- | --- | --- | --- | --- | --- | --- | --- |
| 1.871 | V1+2 (Pt d 62%, O p 21% and Pt s 16%) | C1+2 (Po p 39%, O p 22% and Pt d 21%) | 0.0000, 1.5181, 0.0000 | 0.0000 | 0.7455 | 0.0000 | allowed |
| 1.956 | V3+4 (Pt d 64%, Pt s 20% and O p 15%) | C1+2 (Po p 39%, O p 22% and Pt d 21%) | 0.0000, 2.0627, 0.0000 | 0.0000 | 1.0588 | 0.0000 | allowed |
| 2.052 | V5+6 (Pt d 54% and O p 25%) | C1+2 (Po p 39%, O p 22% and Pt d 21%) | 1.6254, 0.0000, 1.1154 | 0.8752 | 0.0000 | 0.6006 | allowed |
| 2.336 | V7+8 (Pt d 52% and O p 32%) | C1+2 (Po p 39%, O p 22% and Pt d 21%) | 0.2564, 0.0000, 1.7978 | 0.1572 | 0.0000 | 1.1021 | allowed |
| 2.861 | V9+10 (Pt d 42%, O p 27% and Pt s 17%) | C1+2 (Po p 39%, O p 22% and Pt d 21%) | 0.9425, 0.0000, 0.2094 | 0.7077 | 0.0000 | 0.1572 | allowed |
| 3.062 | V1+2 (Pt d 62%, O p 21% and Pt s 16%) | C3+4 (Po p 34%, O p 27% and Pt d 26%) | 0.0000, 0.0617, 0.0000 | 0.0000 | 0.0496 | 0.0000 | weak |
| 3.075 | V1+2 (Pt d 62%, O p 21% and Pt s 16%) | C5+6 (Pt d 36%, Po p 24% and O p 21%) | 0.0119, 0.0000, 0.0779 | 0.0096 | 0.0000 | 0.0629 | allowed |
| 3.146 | V3+4 (Pt d 64%, Pt s 20% and O p 15%) | C3+4 (Po p 34%, O p 27% and Pt d 26%) | 0.0000, 0.9983, 0.0000 | 0.0000 | 0.8244 | 0.0000 | allowed |
| 3.160 | V3+4 (Pt d 64%, Pt s 20% and O p 15%) | C5+6 (Pt d 36%, Po p 24% and O p 21%) | 0.0454, 0.0000, 0.0021 | 0.0377 | 0.0000 | 0.0018 | weak |
| 3.242 | V5+6 (Pt d 54% and O p 25%) | C3+4 (Po p 34%, O p 27% and Pt d 26%) | 0.2196, 0.0000, 0.2364 | 0.1869 | 0.0000 | 0.2012 | allowed |
| 3.256 | V5+6 (Pt d 54% and O p 25%) | C5+6 (Pt d 36%, Po p 24% and O p 21%) | 0.0000, 0.2618, 0.0000 | 0.0000 | 0.2237 | 0.0000 | allowed |
| 3.526 | V7+8 (Pt d 52% and O p 32%) | C3+4 (Po p 34%, O p 27% and Pt d 26%) | 0.0502, 0.0000, 0.1575 | 0.0465 | 0.0000 | 0.1458 | allowed |

The lowest transition, at Γ, goes from Pt d 43%, O p 30% and Pt s 11% to Po p 38%, O p 36% and Po s 17%. It is allowed, with f = 4.072 along z.

### The spectrum

These are rows of VASP's imaginary part, every 0.1 eV and then every 0.5, on the 9×7×4 mesh, from just under the gap, before any shift.

```
  frequency dependent IMAGINARY DIELECTRIC FUNCTION (independent particle, no local field effects) density-density
     E(ev)      X         Y         Z
    1.100000    0.000000    0.000000    0.000000
    1.200000    0.000000    0.000000    0.000003
    1.300000    0.000105    0.000116    0.001820
    1.400000    0.008540    0.009432    0.148091
    1.500000    0.094713    0.104300    1.637113
    1.600000    0.174549    0.170314    2.569220
    1.700000    0.421350    0.282977    1.947440
    1.800000    0.826498    1.120070    2.969447
    1.900000    1.430730    3.291353    2.766939
    2.000000    2.494687    6.857290    3.607918
    2.100000    2.383535    8.088497    4.853938
    2.200000    2.870049    7.607869    7.568021
    2.300000    3.544001    7.561501    8.965065
    2.400000    4.415895    6.866867    9.587135
    2.500000    5.312378    6.755174   11.228120
    2.600000    5.247536    7.673134   10.307896
    2.700000    6.002971    8.566197    9.478523
    2.800000    6.820915   11.685304    9.893612
    2.900000    6.701162   13.601422    8.723508
    3.000000    6.684379   13.943991    6.875188
    3.100000    5.757440   15.577423    6.466347
    3.200000    4.848385   15.206906    6.327320
    3.300000    4.585559   11.580787    6.710430
    3.400000    4.628881    9.722578    6.756526
    3.500000    4.987401    8.773588    6.873206
    3.600000    5.784271    8.842684    6.931900
    3.700000    5.748635   10.310315    7.203899
    3.800000    5.665205   11.288593    7.120903
    3.900000    5.776636   10.873285    6.146893
    4.000000    6.363992   10.598878    6.874543
    4.100000    6.912697   10.229166    7.269574
    4.200000    7.092297   10.392203    7.292587
    4.300000    7.636784    9.515270    7.996677
    4.400000    7.256401    7.747369    7.685761
    4.500000    7.027222    6.976002    7.962944
    4.600000    7.063071    7.663323    8.776055
    4.700000    7.327501    7.356660    9.084243
    4.800000    7.382711    6.396797    8.551078
    4.900000    7.195984    6.815201    8.650571
    5.000000    7.251066    7.114275    8.858505
    5.100000    7.471020    7.313471    8.307665
    5.200000    7.653952    7.655427    7.729087
    5.300000    7.116878    7.377720    7.774573
    5.400000    6.696566    6.775347    9.883058
    5.500000    6.581215    6.381836   11.908588
    5.600000    7.599216    6.829214   11.597512
    5.700000    7.824145    7.293985   11.465186
    5.800000    7.279768    7.403116   11.087847
    5.900000    7.395921    7.827027    9.887758
    6.000000    8.379518    7.274819    8.050327
    6.100000    8.783874    6.117736    6.583851
    6.200000    8.514118    6.027370    6.176674
    6.300000    8.234336    5.767089    6.307231
    6.400000    7.045870    5.274160    5.904539
    6.500000    6.547112    5.696019    5.645289
    6.600000    6.132417    5.970429    5.896281
    6.700000    5.384332    5.140878    5.818250
    6.800000    4.735235    4.690912    5.248397
    6.900000    4.335938    4.932655    4.424735
    7.000000    4.513647    5.194277    4.184448
    7.100000    4.492381    5.192526    4.398120
    7.200000    4.127285    5.230567    4.257882
    7.300000    4.049153    4.856872    3.645574
    7.400000    4.134519    4.583705    3.313130
    7.500000    4.191774    4.935080    3.284047
    7.600000    3.875081    4.671111    3.296202
    7.700000    3.976057    4.501331    3.484771
    7.800000    4.164652    4.880273    3.628109
    7.900000    3.933928    5.291288    3.469473
    8.000000    3.937128    5.261553    3.236317
    8.100000    3.842902    5.461369    3.023666
    8.200000    3.892371    5.463707    3.357128
    8.300000    3.960489    5.117065    3.658828
    8.400000    3.451114    5.106325    3.317846
    8.500000    3.148908    4.804839    2.883618
    8.600000    2.788944    4.265078    2.882106
    8.700000    2.641335    3.983506    3.025833
    8.800000    2.692856    3.654284    2.952736
    8.900000    2.639633    3.334177    2.589585
    9.000000    2.482025    2.987294    2.537568
    9.100000    2.390422    2.964816    2.658375
    9.200000    2.262939    2.976471    2.656401
    9.300000    2.159568    2.975588    2.779355
    9.400000    2.213837    2.947421    2.843797
    9.500000    2.079636    3.118755    2.844730
    9.600000    2.043480    3.062927    2.977438
    9.700000    2.160201    2.879699    3.099166
    9.800000    2.251731    2.771819    3.038749
    9.900000    2.060231    2.629033    2.952134
   10.000000    1.927011    2.539732    2.693611
   10.100000    1.978815    2.388208    2.480227
   10.200000    1.986677    2.087663    2.278138
   10.300000    2.107239    1.930039    2.480692
   10.400000    2.105729    1.867740    2.509231
   10.500000    2.059514    1.950951    2.553311
   10.600000    2.134680    2.064599    2.756162
   10.700000    2.218194    2.071942    2.746306
   10.800000    2.310743    1.842924    2.785608
   10.900000    2.441887    1.805723    2.806256
   11.000000    2.478729    1.796556    2.578918
   11.100000    2.473452    1.833779    2.608315
   11.200000    2.546865    1.953523    2.769208
   11.300000    2.549222    1.982251    2.836658
   11.500000    2.616167    1.929925    3.137959
   12.000000    2.163494    1.776887    2.258141
   12.500000    2.041030    1.851541    2.428698
   13.000000    1.910445    2.353452    1.775605
   13.500000    1.722555    2.002123    1.791259
   14.000000    1.782952    1.814256    2.010904
   14.500000    1.741097    1.753152    1.979232
   15.000000    2.034605    1.716509    1.660584
   15.500000    2.210064    1.817079    1.735826
   16.000000    2.142182    2.068850    1.837253
   16.500000    2.206928    2.045843    2.077265
   17.000000    2.494894    2.189567    1.961048
   17.500000    1.892102    1.795552    1.843911
   18.000000    1.768866    2.006506    1.767247
   18.500000    1.665711    1.772309    1.454351
   19.000000    1.412719    1.457697    1.459921
   19.500000    1.283510    1.360661    1.328695
   20.000000    1.243552    1.395676    1.125588
   20.500000    1.267391    1.085223    1.110463
   21.000000    1.147853    1.074147    1.103133
   21.500000    0.943616    0.966133    0.967907
   22.000000    0.948081    0.741695    0.860757
   22.500000    0.853798    0.700571    0.842079
   23.000000    0.770986    0.670947    0.782581
   23.500000    0.843044    0.737165    0.795377
   24.000000    0.873503    0.847878    0.837796
```

Further known sources of error: the limited number of empty bands.
